# Absorption with the atoms in motion: Ba3Sr2PbSe6O18, polymorph F1

The nominal charges in Ba3Sr2PbSe6O18 are Ba +2, Sr +2, Pb +2, Se +4 and O -2.

## Absorption with the atoms in motion, of Ba3Sr2PbSe6O18 in polymorph F1

Structure: F1-1 (P1), 60 atoms, which stands for 42% of the polymorph's weight at 300 K; these results are for that ordering alone

Displacing a supercell's atoms lets light drive transitions that the static crystal forbids, by momentum or by symmetry, and it shifts and smears the allowed ones. So the independent-particle spectrum of the main supercell of 120 atoms, from the calculation of the gap against temperature, is compared at rest and as displaced for 300 K. Each is VASP's, in r²SCAN+rVV10 at the held density, on a 2×2×2 mesh of 4 distinct wave vectors, with Gaussians of 0.1 eV. It is used up to 8.08 eV, within which the empty bands cover every transition. The density comes from one wave vector and the mesh need not have the crystal's symmetry, so directions that should be alike can differ a little.

### At rest

The least gap on the mesh is 4.1419 eV. VASP printed these diagonal components:

```
  frequency dependent IMAGINARY DIELECTRIC FUNCTION (independent particle, no local field effects) density-density
     E(ev)      X         Y         Z
    3.000000    0.000000    0.000000    0.000000
    3.100000    0.000000    0.000000    0.000000
    3.200000    0.000000    0.000000    0.000000
    3.300000    0.000000    0.000000    0.000000
    3.400000    0.000000    0.000000    0.000000
    3.500000    0.000000    0.000000    0.000000
    3.600000    0.000000    0.000000    0.000000
    3.700000    0.000000    0.000000    0.000000
    3.800000    0.000000    0.000000    0.000000
    3.900000    0.000023    0.000054    0.000005
    4.000000    0.001327    0.003157    0.000700
    4.100000    0.011472    0.026608    0.016661
    4.200000    0.028104    0.052406    0.086668
    4.300000    0.081379    0.146587    0.216567
    4.400000    0.179029    0.271398    0.308767
    4.500000    0.434969    0.415967    0.557083
    4.600000    0.861743    0.617620    0.955986
    4.700000    1.075617    0.853408    1.117517
    4.800000    1.142853    1.196774    1.178508
    4.900000    1.405020    1.822877    1.409458
    5.000000    1.880229    2.326064    2.082966
    5.100000    2.130676    2.446304    2.451885
    5.200000    1.973559    2.966091    2.699064
    5.300000    2.077615    3.336257    3.260949
    5.400000    2.343373    3.715108    3.168371
    5.500000    2.263962    3.744992    2.875434
    5.600000    2.365426    3.643043    3.180415
    5.700000    2.710793    3.461349    3.332069
    5.800000    2.950881    3.431440    3.043991
    5.900000    3.000240    3.584728    3.203466
    6.000000    3.288085    3.891230    3.742657
    6.100000    3.319693    3.724384    3.882757
    6.200000    3.025374    3.389579    3.290618
    6.300000    2.990777    3.170067    3.095100
    6.400000    3.320407    3.361461    3.670801
    6.500000    3.280298    3.479577    3.825822
    6.600000    3.224820    3.509705    3.684454
    6.700000    3.148524    3.414496    3.796573
    6.800000    3.294906    3.242132    3.913182
    6.900000    3.411688    3.315313    3.978537
    7.000000    3.268087    3.540947    3.954949
    7.100000    2.854677    3.649031    3.897319
    7.200000    2.762947    3.671817    3.926967
    7.300000    2.908542    3.536811    3.920088
    7.400000    2.855214    3.372018    3.770137
    7.500000    2.633203    3.218103    3.733743
    7.600000    2.443406    3.053208    3.466704
    7.700000    2.451735    2.951681    3.070080
    7.800000    2.608625    2.898098    3.041696
    7.900000    2.531783    2.859907    3.122420
    8.000000    2.383814    2.642608    3.004281
```

### At 300 K, pattern 1, forward

The least gap on the mesh is 3.7836 eV. VASP printed these diagonal components:

```
  frequency dependent IMAGINARY DIELECTRIC FUNCTION (independent particle, no local field effects) density-density
     E(ev)      X         Y         Z
    3.000000    0.000000    0.000000    0.000000
    3.100000    0.000000    0.000000    0.000000
    3.200000    0.000000    0.000000    0.000000
    3.300000    0.000000    0.000000    0.000000
    3.400000    0.000000    0.000000    0.000000
    3.500000    0.000000    0.000003    0.000003
    3.600000    0.000065    0.000394    0.000401
    3.700000    0.002211    0.007469    0.008731
    3.800000    0.017041    0.032557    0.045617
    3.900000    0.041458    0.069753    0.107965
    4.000000    0.080662    0.151230    0.201823
    4.100000    0.184626    0.323141    0.337936
    4.200000    0.295471    0.560574    0.459972
    4.300000    0.424932    0.767029    0.608014
    4.400000    0.628834    1.035783    0.854985
    4.500000    0.825499    1.194966    1.079071
    4.600000    0.933592    1.346434    1.302158
    4.700000    1.070142    1.690648    1.502977
    4.800000    1.279991    2.174213    1.812900
    4.900000    1.604117    2.392269    2.109951
    5.000000    1.800961    2.632251    2.281180
    5.100000    1.969986    2.896130    2.801518
    5.200000    2.128210    3.030968    3.092074
    5.300000    2.319132    3.161771    2.978552
    5.400000    2.375652    3.466687    2.969340
    5.500000    2.400368    3.304462    3.009917
    5.600000    2.493100    3.134500    3.164956
    5.700000    2.674223    3.246109    3.258987
    5.800000    2.815088    3.341237    3.213529
    5.900000    2.886739    3.264142    3.145465
    6.000000    2.902615    3.151530    3.089545
    6.100000    2.772991    3.158523    3.212893
    6.200000    2.808555    3.198358    3.450914
    6.300000    2.842843    3.158754    3.655913
    6.400000    2.903136    3.189940    3.730983
    6.500000    3.076014    3.248030    3.731629
    6.600000    3.146713    3.296461    3.834931
    6.700000    3.150363    3.506052    4.011470
    6.800000    3.091253    3.610620    4.132679
    6.900000    3.135146    3.524730    4.064286
    7.000000    3.150398    3.414851    3.893667
    7.100000    3.125386    3.414074    4.025369
    7.200000    3.086132    3.436557    4.066700
    7.300000    2.982821    3.262028    3.972763
    7.400000    2.888600    3.167160    3.717649
    7.500000    2.834096    3.114068    3.552540
    7.600000    2.754500    2.942836    3.475341
    7.700000    2.648219    2.772695    3.368168
    7.800000    2.631861    2.695097    3.307421
    7.900000    2.663189    2.650343    3.260790
    8.000000    2.658942    2.566630    3.263841
```

### At 300 K, pattern 1, reversed

The least gap on the mesh is 3.5944 eV. VASP printed these diagonal components:

```
  frequency dependent IMAGINARY DIELECTRIC FUNCTION (independent particle, no local field effects) density-density
     E(ev)      X         Y         Z
    3.000000    0.000000    0.000000    0.000000
    3.100000    0.000000    0.000000    0.000000
    3.200000    0.000000    0.000000    0.000000
    3.300000    0.000002    0.000000    0.000001
    3.400000    0.000428    0.000083    0.000204
    3.500000    0.012434    0.002190    0.006970
    3.600000    0.060699    0.010718    0.037936
    3.700000    0.057150    0.021323    0.058742
    3.800000    0.028178    0.056622    0.119775
    3.900000    0.037436    0.111418    0.162125
    4.000000    0.080624    0.184828    0.151586
    4.100000    0.157678    0.274836    0.241946
    4.200000    0.296183    0.336436    0.363730
    4.300000    0.483918    0.441562    0.486902
    4.400000    0.772106    0.689766    0.706896
    4.500000    1.207175    1.007374    1.023530
    4.600000    1.538347    1.289026    1.380983
    4.700000    1.708546    1.548817    1.620633
    4.800000    1.913542    1.835761    1.859293
    4.900000    1.961171    2.170380    2.191891
    5.000000    2.058634    2.445756    2.443778
    5.100000    2.194201    2.899612    2.636578
    5.200000    2.278833    3.203467    2.766610
    5.300000    2.363058    3.298078    2.673695
    5.400000    2.363019    3.343002    2.794469
    5.500000    2.365732    3.331965    2.998485
    5.600000    2.465480    3.401727    2.946707
    5.700000    2.663408    3.419952    2.878362
    5.800000    2.748410    3.555071    3.075869
    5.900000    2.858157    3.616315    3.240500
    6.000000    3.022548    3.637328    3.406960
    6.100000    3.129932    3.479666    3.615331
    6.200000    3.172408    3.402565    3.755064
    6.300000    3.109419    3.416763    3.549904
    6.400000    3.053337    3.376752    3.494277
    6.500000    3.040431    3.440032    3.606478
    6.600000    3.038786    3.558683    3.762794
    6.700000    3.028574    3.618072    3.850978
    6.800000    3.109773    3.606506    3.862793
    6.900000    3.128822    3.613507    3.882714
    7.000000    3.122743    3.662420    3.879107
    7.100000    3.099971    3.602733    3.788446
    7.200000    2.997908    3.509050    3.752878
    7.300000    2.881644    3.473271    3.715936
    7.400000    2.738943    3.378988    3.701831
    7.500000    2.706429    3.286090    3.604739
    7.600000    2.709024    3.157360    3.484833
    7.700000    2.717900    3.116997    3.369807
    7.800000    2.694149    3.048697    3.271569
    7.900000    2.586619    2.956183    3.213811
    8.000000    2.511390    2.911562    3.217622
```

### At 300 K, pattern 2, forward

The least gap on the mesh is 3.4233 eV. VASP printed these diagonal components:

```
  frequency dependent IMAGINARY DIELECTRIC FUNCTION (independent particle, no local field effects) density-density
     E(ev)      X         Y         Z
    3.000000    0.000000    0.000000    0.000000
    3.100000    0.000000    0.000000    0.000000
    3.200000    0.000015    0.000101    0.000023
    3.300000    0.000661    0.003976    0.000903
    3.400000    0.005426    0.024615    0.006031
    3.500000    0.011084    0.031082    0.010322
    3.600000    0.017389    0.028397    0.021273
    3.700000    0.042898    0.072649    0.044962
    3.800000    0.093775    0.151022    0.078207
    3.900000    0.122036    0.152781    0.126451
    4.000000    0.207379    0.207738    0.211410
    4.100000    0.274338    0.294355    0.273095
    4.200000    0.415540    0.415419    0.370569
    4.300000    0.651505    0.721252    0.687300
    4.400000    0.787755    1.074113    0.934204
    4.500000    1.038388    1.428002    1.039103
    4.600000    1.376147    1.688443    1.359978
    4.700000    1.651588    1.888992    1.794491
    4.800000    1.805262    2.308633    2.018229
    4.900000    1.939140    2.540352    2.248019
    5.000000    2.053843    2.670604    2.464364
    5.100000    2.099010    3.011189    2.567648
    5.200000    2.121391    3.247223    2.803289
    5.300000    2.242480    3.307900    2.868082
    5.400000    2.481877    3.458159    3.038737
    5.500000    2.686213    3.460854    3.207720
    5.600000    2.820269    3.269421    3.182445
    5.700000    2.916371    3.280198    3.298370
    5.800000    2.993796    3.400143    3.413703
    5.900000    2.979898    3.431026    3.401341
    6.000000    2.996977    3.439785    3.381495
    6.100000    3.040356    3.485276    3.400916
    6.200000    2.973982    3.418273    3.516520
    6.300000    2.998881    3.457729    3.538229
    6.400000    3.023928    3.579800    3.609337
    6.500000    2.977926    3.468063    3.766476
    6.600000    2.920431    3.364796    3.873489
    6.700000    3.069234    3.343233    3.831022
    6.800000    3.104098    3.321508    3.790724
    6.900000    2.960911    3.339123    3.769822
    7.000000    2.950053    3.341168    3.775252
    7.100000    2.834190    3.332584    3.835259
    7.200000    2.783376    3.259010    3.810784
    7.300000    2.831194    3.105228    3.676953
    7.400000    2.829697    3.069953    3.606264
    7.500000    2.731622    2.999584    3.529015
    7.600000    2.686556    2.949531    3.437615
    7.700000    2.672710    2.817196    3.351376
    7.800000    2.658091    2.716188    3.277970
    7.900000    2.669019    2.763471    3.272165
    8.000000    2.647055    2.791119    3.231927
```

### At 300 K, pattern 2, reversed

The least gap on the mesh is 3.5722 eV. VASP printed these diagonal components:

```
  frequency dependent IMAGINARY DIELECTRIC FUNCTION (independent particle, no local field effects) density-density
     E(ev)      X         Y         Z
    3.000000    0.000000    0.000000    0.000000
    3.100000    0.000000    0.000000    0.000000
    3.200000    0.000000    0.000000    0.000000
    3.300000    0.000015    0.000004    0.000002
    3.400000    0.001596    0.000395    0.000202
    3.500000    0.024779    0.005885    0.002980
    3.600000    0.065284    0.020224    0.012570
    3.700000    0.069266    0.047829    0.037413
    3.800000    0.094042    0.083450    0.075730
    3.900000    0.151273    0.118836    0.143691
    4.000000    0.218742    0.196722    0.204293
    4.100000    0.268038    0.315585    0.267275
    4.200000    0.376313    0.485087    0.433051
    4.300000    0.507518    0.662139    0.674437
    4.400000    0.678280    0.948406    0.929149
    4.500000    0.888300    1.239622    1.219984
    4.600000    1.055238    1.541650    1.465264
    4.700000    1.213113    1.854891    1.696019
    4.800000    1.492104    2.114571    2.028871
    4.900000    1.752145    2.493327    2.286289
    5.000000    1.788462    2.750007    2.512146
    5.100000    1.840630    2.984584    2.698350
    5.200000    1.929255    3.114126    2.734158
    5.300000    2.062488    3.141997    2.791761
    5.400000    2.185986    3.356900    2.806793
    5.500000    2.289906    3.561376    2.958431
    5.600000    2.519510    3.494573    3.119246
    5.700000    2.738382    3.501448    3.155854
    5.800000    2.820779    3.395094    3.154158
    5.900000    2.830061    3.298333    3.263731
    6.000000    2.877843    3.225664    3.398419
    6.100000    2.939751    3.268294    3.427743
    6.200000    2.974627    3.268282    3.441060
    6.300000    3.074739    3.212387    3.583434
    6.400000    3.181630    3.249643    3.685303
    6.500000    3.242723    3.363251    3.840176
    6.600000    3.303271    3.425044    3.790954
    6.700000    3.266943    3.406210    3.825925
    6.800000    3.258880    3.492796    4.032589
    6.900000    3.206678    3.614654    4.029625
    7.000000    3.076443    3.519628    3.935836
    7.100000    2.938797    3.380535    3.854086
    7.200000    2.931469    3.278014    3.787100
    7.300000    2.905786    3.200441    3.729440
    7.400000    2.840421    3.083129    3.642182
    7.500000    2.771282    3.003284    3.523713
    7.600000    2.654876    2.943210    3.456167
    7.700000    2.632345    2.875807    3.439873
    7.800000    2.601759    2.764488    3.327453
    7.900000    2.566264    2.633211    3.180229
    8.000000    2.605061    2.566072    3.036475
```

### The onset and the weight

VASP's data file has the same curves more finely. Averaged over the three directions, over steps of 0.02 eV, and over each pair of arrangements, they are:

```
E (eV), at rest, pattern 1, pattern 2
3.22 0.0000 0.0000 0.0001
3.24 0.0000 0.0000 0.0001
3.26 0.0000 0.0000 0.0003
3.28 0.0000 0.0000 0.0005
3.30 0.0000 0.0000 0.0009
3.32 0.0000 0.0000 0.0016
3.34 0.0000 0.0000 0.0024
3.36 0.0000 0.0000 0.0036
3.38 0.0000 0.0000 0.0049
3.40 0.0000 0.0001 0.0064
3.42 0.0000 0.0003 0.0079
3.44 0.0000 0.0006 0.0094
3.46 0.0000 0.0012 0.0110
3.48 0.0000 0.0021 0.0126
3.50 0.0000 0.0036 0.0144
3.52 0.0000 0.0058 0.0164
3.54 0.0000 0.0085 0.0188
3.56 0.0000 0.0117 0.0215
3.58 0.0000 0.0151 0.0244
3.60 0.0000 0.0183 0.0276
3.62 0.0000 0.0210 0.0310
3.64 0.0000 0.0228 0.0350
3.66 0.0000 0.0240 0.0398
3.68 0.0000 0.0249 0.0456
3.70 0.0000 0.0260 0.0526
3.72 0.0000 0.0280 0.0606
3.74 0.0000 0.0313 0.0695
3.76 0.0000 0.0362 0.0787
3.78 0.0000 0.0426 0.0876
3.80 0.0000 0.0500 0.0960
3.82 0.0000 0.0579 0.1036
3.84 0.0000 0.0659 0.1108
3.86 0.0000 0.0737 0.1181
3.88 0.0000 0.0811 0.1262
3.90 0.0000 0.0884 0.1360
3.92 0.0001 0.0961 0.1476
3.94 0.0002 0.1047 0.1612
3.96 0.0004 0.1149 0.1762
3.98 0.0009 0.1272 0.1919
4.00 0.0018 0.1420 0.2077
4.02 0.0032 0.1594 0.2230
4.04 0.0055 0.1796 0.2377
4.06 0.0087 0.2023 0.2520
4.08 0.0130 0.2271 0.2665
4.10 0.0183 0.2534 0.2823
4.12 0.0244 0.2805 0.3004
4.14 0.0310 0.3077 0.3221
4.16 0.0382 0.3343 0.3483
4.18 0.0462 0.3602 0.3796
4.20 0.0559 0.3854 0.4163
4.22 0.0680 0.4107 0.4578
4.24 0.0834 0.4372 0.5031
4.26 0.1025 0.4661 0.5512
4.28 0.1246 0.4987 0.6006
4.30 0.1482 0.5357 0.6507
4.32 0.1714 0.5774 0.7005
4.34 0.1931 0.6235 0.7498
4.36 0.2128 0.6736 0.7981
4.38 0.2320 0.7265 0.8454
4.40 0.2534 0.7815 0.8920
4.42 0.2801 0.8372 0.9384
4.44 0.3146 0.8931 0.9857
4.46 0.3580 0.9483 1.0351
4.48 0.4101 1.0027 1.0873
4.50 0.4697 1.0562 1.1423
4.52 0.5351 1.1086 1.1990
4.54 0.6044 1.1596 1.2557
4.56 0.6754 1.2084 1.3107
4.58 0.7455 1.2547 1.3635
4.60 0.8113 1.2983 1.4144
4.62 0.8694 1.3401 1.4650
4.64 0.9178 1.3819 1.5166
4.66 0.9565 1.4254 1.5703
4.68 0.9878 1.4725 1.6261
4.70 1.0155 1.5239 1.6832
4.72 1.0431 1.5791 1.7406
4.74 1.0724 1.6369 1.7974
4.76 1.1037 1.6958 1.8530
4.78 1.1369 1.7546 1.9075
4.80 1.1731 1.8125 1.9613
4.82 1.2160 1.8691 2.0144
4.84 1.2712 1.9239 2.0667
4.86 1.3439 1.9763 2.1175
4.88 1.4365 2.0257 2.1656
4.90 1.5465 2.0714 2.2096
4.92 1.6670 2.1136 2.2489
4.94 1.7891 2.1534 2.2837
4.96 1.9044 2.1924 2.3149
4.98 2.0073 2.2330 2.3442
5.00 2.0955 2.2775 2.3733
5.02 2.1688 2.3273 2.4034
5.04 2.2283 2.3828 2.4351
5.06 2.2754 2.4429 2.4679
5.08 2.3125 2.5052 2.5011
5.10 2.3428 2.5660 2.5334
5.12 2.3712 2.6217 2.5640
5.14 2.4025 2.6690 2.5919
5.16 2.4412 2.7060 2.6169
5.18 2.4893 2.7324 2.6389
5.20 2.5467 2.7496 2.6581
5.22 2.6115 2.7604 2.6748
5.24 2.6811 2.7679 2.6896
5.26 2.7526 2.7755 2.7037
5.28 2.8235 2.7856 2.7186
5.30 2.8912 2.7993 2.7361
5.32 2.9527 2.8165 2.7576
5.34 3.0046 2.8358 2.7842
5.36 3.0436 2.8551 2.8157
5.38 3.0673 2.8720 2.8510
5.40 3.0746 2.8851 2.8880
5.42 3.0666 2.8935 2.9244
5.44 3.0461 2.8979 2.9579
5.46 3.0176 2.8996 2.9866
5.48 2.9874 2.9005 3.0097
5.50 2.9622 2.9019 3.0271
5.52 2.9490 2.9050 3.0394
5.54 2.9528 2.9100 3.0478
5.56 2.9755 2.9166 3.0541
5.58 3.0145 2.9248 3.0601
5.60 3.0629 2.9345 3.0678
5.62 3.1111 2.9463 3.0785
5.64 3.1494 2.9607 3.0929
5.66 3.1716 2.9785 3.1104
5.68 3.1763 2.9997 3.1296
5.70 3.1677 3.0236 3.1483
5.72 3.1527 3.0486 3.1647
5.74 3.1391 3.0727 3.1777
5.76 3.1321 3.0940 3.1869
5.78 3.1335 3.1113 3.1927
5.80 3.1424 3.1247 3.1962
5.82 3.1563 3.1347 3.1982
5.84 3.1736 3.1429 3.1993
5.86 3.1949 3.1508 3.1999
5.88 3.2236 3.1592 3.2003
5.90 3.2638 3.1686 3.2008
5.92 3.3191 3.1785 3.2016
5.94 3.3902 3.1877 3.2035
5.96 3.4732 3.1950 3.2070
5.98 3.5599 3.1997 3.2126
6.00 3.6395 3.2017 3.2201
6.02 3.7003 3.2023 3.2292
6.04 3.7330 3.2036 3.2388
6.06 3.7329 3.2076 3.2478
6.08 3.7005 3.2158 3.2552
6.10 3.6411 3.2284 3.2602
6.12 3.5634 3.2444 3.2629
6.14 3.4769 3.2616 3.2638
6.16 3.3900 3.2775 3.2637
6.18 3.3086 3.2899 3.2640
6.20 3.2359 3.2977 3.2656
6.22 3.1737 3.3007 3.2694
6.24 3.1238 3.2999 3.2760
6.26 3.0894 3.2968 3.2853
6.28 3.0755 3.2928 3.2971
6.30 3.0871 3.2890 3.3110
6.32 3.1270 3.2862 3.3260
6.34 3.1930 3.2847 3.3417
6.36 3.2774 3.2848 3.3575
6.38 3.3676 3.2869 3.3730
6.40 3.4496 3.2916 3.3882
6.42 3.5118 3.2992 3.4027
6.44 3.5478 3.3100 3.4160
6.46 3.5581 3.3237 3.4274
6.48 3.5487 3.3397 3.4365
6.50 3.5285 3.3571 3.4430
6.52 3.5064 3.3748 3.4469
6.54 3.4887 3.3919 3.4488
6.56 3.4781 3.4082 3.4490
6.58 3.4738 3.4239 3.4480
6.60 3.4730 3.4398 3.4463
6.62 3.4726 3.4564 3.4446
6.64 3.4705 3.4740 3.4439
6.66 3.4658 3.4924 3.4452
6.68 3.4595 3.5106 3.4496
6.70 3.4533 3.5274 3.4572
6.72 3.4495 3.5417 3.4674
6.74 3.4499 3.5529 3.4785
6.76 3.4559 3.5607 3.4885
6.78 3.4675 3.5658 3.4959
6.80 3.4836 3.5689 3.4999
6.82 3.5020 3.5703 3.5006
6.84 3.5207 3.5702 3.4988
6.86 3.5383 3.5683 3.4956
6.88 3.5542 3.5643 3.4916
6.90 3.5684 3.5581 3.4867
6.92 3.5809 3.5502 3.4805
6.94 3.5909 3.5416 3.4722
6.96 3.5967 3.5334 3.4614
6.98 3.5961 3.5262 3.4481
7.00 3.5874 3.5206 3.4330
7.02 3.5703 3.5166 3.4170
7.04 3.5462 3.5140 3.4013
7.06 3.5184 3.5123 3.3867
7.08 3.4909 3.5109 3.3738
7.10 3.4674 3.5093 3.3627
7.12 3.4507 3.5065 3.3526
7.14 3.4420 3.5019 3.3429
7.16 3.4408 3.4952 3.3326
7.18 3.4457 3.4861 3.3211
7.20 3.4539 3.4747 3.3082
7.22 3.4628 3.4610 3.2945
7.24 3.4693 3.4448 3.2805
7.26 3.4710 3.4260 3.2669
7.28 3.4663 3.4047 3.2539
7.30 3.4547 3.3813 3.2415
7.32 3.4368 3.3567 3.2295
7.34 3.4140 3.3320 3.2175
7.36 3.3879 3.3081 3.2051
7.38 3.3603 3.2859 3.1923
7.40 3.3325 3.2656 3.1785
7.42 3.3052 3.2473 3.1636
7.44 3.2784 3.2304 3.1474
7.46 3.2517 3.2144 3.1299
7.48 3.2243 3.1988 3.1115
7.50 3.1948 3.1829 3.0931
7.52 3.1619 3.1663 3.0754
7.54 3.1245 3.1484 3.0592
7.56 3.0822 3.1290 3.0448
7.58 3.0359 3.1085 3.0323
7.60 2.9879 3.0873 3.0214
7.62 2.9412 3.0663 3.0114
7.64 2.8993 3.0465 3.0016
7.66 2.8651 3.0285 2.9909
7.68 2.8403 3.0128 2.9787
7.70 2.8251 2.9991 2.9648
7.72 2.8187 2.9869 2.9494
7.74 2.8197 2.9756 2.9333
7.76 2.8264 2.9644 2.9176
7.78 2.8371 2.9531 2.9033
7.80 2.8494 2.9415 2.8912
7.82 2.8608 2.9298 2.8812
7.84 2.8680 2.9185 2.8728
7.86 2.8678 2.9078 2.8650
7.88 2.8578 2.8978 2.8566
7.90 2.8375 2.8885 2.8473
7.92 2.8082 2.8800 2.8373
7.94 2.7734 2.8722 2.8275
7.96 2.7375 2.8654 2.8193
7.98 2.7046 2.8597 2.8143
8.00 2.6773 2.8551 2.8132
8.02 2.6562 2.8514 2.8164
8.04 2.6404 2.8483 2.8232
8.06 2.6277 2.8460 2.8326
```

Each is summed from zero, a row standing for 0.01 eV on either side, and the table gives the photon energy by which the area reaches each value. Areas are used since the mesh leaves spikes in the curve itself.

| Area under ε₂ from zero (eV) | Reached at rest by (eV) | At 300 K, pattern 1 (eV) | At 300 K, pattern 2 (eV) | Shift (meV) |
| --- | --- | --- | --- | --- |
| 0.01 | 4.270 | 3.851 | 3.745 | −472 ± 53 |
| 0.03 | 4.383 | 4.032 | 3.927 | −404 ± 52 |
| 0.1 | 4.556 | 4.256 | 4.196 | −330 ± 30 |
| 0.3 | 4.770 | 4.519 | 4.470 | −275 ± 25 |
| 1 | 5.152 | 4.947 | 4.897 | −230 ± 25 |
| 3 | 5.825 | 5.678 | 5.634 | −169 ± 22 |

The area in each window, in eV, shows how the motion changes the absorption there.

| Window (eV) | At rest | At 300 K |
| --- | --- | --- |
| 3.0 to 3.5 | 0.0000 | 0.0008 ± 0.0006 |
| 3.5 to 4.0 | 0.0001 | 0.0334 ± 0.0084 |
| 4.0 to 4.5 | 0.0686 | 0.2720 ± 0.0180 |
| 4.5 to 5.0 | 0.5822 | 0.8707 ± 0.0331 |
| 5.0 to 5.5 | 1.3426 | 1.3565 ± 0.0043 |
| 5.5 to 6.0 | 1.5897 | 1.5521 ± 0.0217 |
| 6.0 to 6.5 | 1.7039 | 1.6468 ± 0.0090 |
| 6.5 to 7.0 | 1.7531 | 1.7439 ± 0.0103 |
| 7.0 to 7.5 | 1.7107 | 1.6671 ± 0.0316 |
| 7.5 to 8.0 | 1.4433 | 1.4800 ± 0.0130 |

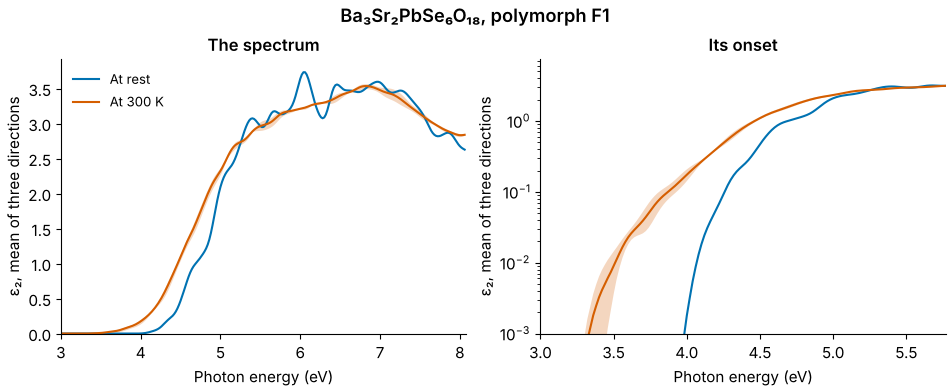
The imaginary part of the permittivity in a supercell of 120 atoms, at rest and displaced as at 300 K, on a linear and a logarithmic scale. The shading spans the two pairs of arrangements. Both curves have the same Gaussian smearing of 0.1 eV.

### Limits

The mesh's least gap at rest is 4.14 eV, against 4.16 eV at the wave vectors where the gap's shift is followed. A mesh this coarse can leave false peaks in either curve, and no finer one was tried.

The smallest areas can follow the smearing's tail and each arrangement's outermost levels, whose least gaps on the mesh are 3.78, 3.59, 3.42 and 3.57 eV. Those depend on the supercell's size, so these shifts aren't the gap's.

Electrons and holes don't interact, the gap is that of r²SCAN+rVV10, and spin–orbit coupling, thermal expansion and polar waves longer than the supercell are left out.

The bars are half the difference between two pairs of arrangements, and at least one in the last digit. They cover sampling alone, and two pairs can agree by chance.

The displacements are those of PET-MAD's harmonic phonons, and DFT's restoring work on them is 1.14 times the harmonic one.

### Wall time and hardware

VASP, r²SCAN+rVV10, self-consistent density and optical spectrum of a supercell of 120 atoms: a median of 53 min of wall time each (38 to 60 over 5 runs, to the nearest minute), on 60 virtual x86-64 CPUs of shared hosts, with one rank on each or on every other one
